# The orderings of Cs2KZn6H12Au3N6O30 on framework F2

The nominal charges in Cs2KZn6H12Au3N6O30 are Cs +1, K +1, Zn +2, H +1, Au +1, N +5 and O -2. This lists ways in which its elements can be arranged on one framework, each relaxed, atoms and cell together. These energies come from a learned interatomic potential, not from DFT, and are for static structures at zero pressure.

Framework F2 was taken from state S8. In its cell of 60 atoms, K, Cs and Au share sites, which gives 60 arrangements. With the shared sites taken as alike it has space group P1, and 1 symmetry operations map the cell on itself. Symmetry leaves 60 distinct ones, and all were relaxed. In 41 the atoms left the framework as they relaxed.

The mean cell, in Å and degrees: a 8.372, b 8.305, c 12.402, α 105.8, β 91.0, γ 111.3
Its other atoms, in fractional coordinates:
Zn 0.853 0.407 0.819
Zn 0.650 0.062 0.970
Zn 0.552 0.390 0.954
Zn 0.217 0.461 0.975
Zn 0.888 0.572 0.106
Zn 0.546 0.812 0.151
H 0.059 0.920 0.186
H 0.727 0.842 0.816
H 0.370 0.986 0.866
H 0.732 0.123 0.170
H 0.302 0.255 0.053
H 0.095 0.344 0.775
H 0.280 0.832 0.226
H 0.054 0.387 0.128
H 0.611 0.341 0.145
H 0.502 0.685 0.949
H 0.797 0.685 0.938
H 0.589 0.131 0.784
N 0.029 0.329 0.417
N 0.876 0.551 0.642
N 0.758 0.726 0.299
N 0.340 0.235 0.262
N 0.703 0.947 0.639
N 0.351 0.210 0.698
O 0.752 0.881 0.897
O 0.080 0.813 0.153
O 0.673 0.027 0.117
O 0.403 0.910 0.897
O 0.085 0.415 0.832
O 0.300 0.258 0.975
O 0.242 0.232 0.183
O 0.706 0.808 0.373
O 0.318 0.079 0.726
O 0.835 0.079 0.650
O 0.164 0.465 0.458
O 0.995 0.665 0.712
O 0.710 0.815 0.660
O 0.302 0.198 0.603
O 0.982 0.229 0.473
O 0.853 0.557 0.545
O 0.853 0.650 0.313
O 0.281 0.170 0.337
O 0.716 0.715 0.197
O 0.771 0.423 0.671
O 0.561 0.946 0.610
O 0.497 0.302 0.265
O 0.954 0.309 0.328
O 0.430 0.356 0.761
O 0.668 0.345 0.078
O 0.464 0.620 0.002
O 0.048 0.445 0.077
O 0.383 0.820 0.256
O 0.662 0.209 0.852
O 0.797 0.572 0.948
The shared sites:
1 0.060 0.887 0.523
2 0.345 0.624 0.677
3 0.594 0.160 0.442
4 0.270 0.627 0.348
5 0.028 0.042 0.895
6 0.232 0.866 0.021

Each line gives the elements on the shared sites in that order, the space group before relaxing if it isn't P1, the number of arrangements that symmetry makes the same as this one, the relaxed volume in Å³/atom, and the energy in meV per atom above the lowest state of Cs2KZn6H12Au3N6O30 that the search found. 

Cs Au Cs Au Au K, ×1, 13.19, +34.9
Au Cs Au Cs K Au, ×1, 13.41, +40.6, left the framework
Au Cs K Au Au Cs, ×1, 13.09, +49.8
K Au Cs Au Cs Au, ×1, 12.87, +27.8
Cs Cs K Au Au Au, ×1, 12.60, +3.0
Cs Au Au Cs Au K, ×1, 13.10, +36.1, left the framework
Au K Cs Cs Au Au, ×1, 12.62, +27.7
Au Cs Au K Cs Au, ×1, 12.80, +46.9, left the framework
Au Cs Cs Au K Au, ×1, 12.89, +27.8
Cs K Au Au Au Cs, ×1, 13.21, +49.7, left the framework
K Au Au Cs Cs Au, ×1, 13.46, +37.7, left the framework
K Au Cs Cs Au Au, ×1, 13.14, +24.4
Au K Au Cs Cs Au, ×1, 13.08, +47.6, left the framework
Au Cs Cs K Au Au, ×1, 12.61, +26.5
Cs Au Au Au Cs K, ×1, 13.37, +52.6, left the framework
Au K Cs Au Cs Au, ×1, 12.86, +30.4
Au Au Cs K Cs Au, ×1, 13.44, +48.5, left the framework
Au Au K Cs Au Cs, ×1, 13.12, +50.1, left the framework
Cs Cs Au Au Au K, ×1, 12.91, +40.6, left the framework
Cs Au K Cs Au Au, ×1, 13.09, +18.9, left the framework
Cs Au Au Au K Cs, ×1, 13.02, +55.9, left the framework
Au Au Cs Cs K Au, ×1, 13.35, +35.6, left the framework
K Cs Au Au Cs Au, ×1, 12.74, +31.7
K Cs Cs Au Au Au, ×1, 12.72, +3.1
Au Au K Au Cs Cs, ×1, 13.45, +56.0, left the framework
Cs Au Au K Au Cs, ×1, 13.68, +45.9, left the framework
K Cs Au Cs Au Au, ×1, 13.20, +16.7, left the framework
Cs Au K Au Cs Au, ×1, 13.02, +21.7, left the framework
K Au Au Au Cs Cs, ×1, 13.59, +60.7, left the framework
Au Au Cs Cs Au K, ×1, 13.21, +51.5, left the framework
Cs K Au Cs Au Au, ×1, 13.09, +14.2, left the framework
Cs Cs Au Au K Au, ×1, 12.76, +28.3, left the framework
Au K Cs Au Au Cs, ×1, 13.22, +52.2
Au Cs K Cs Au Au, ×1, 12.48, +25.3, left the framework
Cs K Cs Au Au Au, ×1, 12.71, +1.6
Au Cs Au Au K Cs, ×1, 12.84, +57.3, left the framework
Au K Au Cs Au Cs, ×1, 13.15, +57.5, left the framework
Au Cs Au K Au Cs, ×1, 13.18, +49.2, left the framework
Au Au Cs Au Cs K, ×1, 13.07, +56.5, left the framework
Cs K Au Au Cs Au, ×1, 12.87, +31.8
K Au Au Cs Au Cs, ×1, 12.99, +48.0, left the framework
Au K Au Au Cs Cs, ×1, 13.37, +57.1, left the framework
Cs Cs Au K Au Au, ×1, 13.43, +18.8, left the framework
Au Au Au Cs Cs K, ×1, 13.61, +54.9, left the framework
Au Cs K Au Cs Au, ×1, 12.65, +31.0
K Au Cs Au Au Cs, ×1, 12.92, +40.6
Au Cs Cs Au Au K, ×1, 12.59, +47.8, left the framework
Au Au Cs Au K Cs, ×1, 13.36, +55.6, left the framework
Au Au Au K Cs Cs, ×1, 14.00, +45.2, left the framework
Cs Au Au Cs K Au, ×1, 13.09, +38.3, left the framework
Cs Au K Au Au Cs, ×1, 13.07, +40.1
Au Cs Au Cs Au K, ×1, 12.81, +45.7, left the framework
Au Au Au Cs K Cs, ×1, 13.50, +54.3, left the framework
Cs Au Au K Cs Au, ×1, 12.97, +44.0, left the framework
Cs Au Cs Au K Au, ×1, 12.91, +22.7
K Cs Au Au Au Cs, ×1, 13.05, +44.9, left the framework
Cs Au Cs K Au Au, ×1, 13.26, +21.7
Au Au Cs K Au Cs, ×1, 13.94, +48.4, left the framework
Au Au K Cs Cs Au, ×1, 13.51, +45.4, left the framework
Au Cs Au Au Cs K, ×1, 13.11, +53.4, left the framework

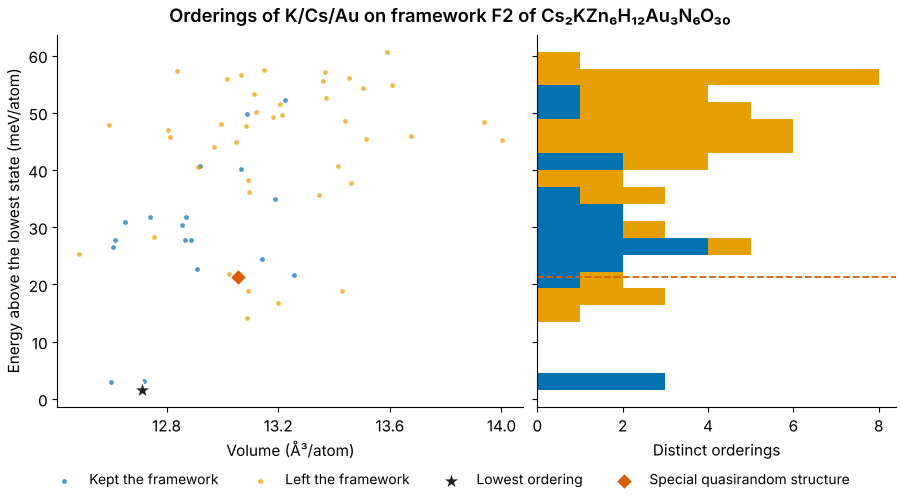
The 60 distinct orderings of K/Cs/Au in the 60-atom cell of framework F2 lie from +1.6 to +60.7 meV/atom once relaxed. The special quasirandom structure lies at +21.4. The mean over all arrangements is +38.9. In 41 the atoms left the framework.
